# The melt: density, structure, diffusion and viscosity: Ba12Mg7Be2As6Cl24, polymorph F1

The nominal charges in Ba12Mg7Be2As6Cl24 are Ba +2, Mg +2, Be +2, As -3 and Cl -1.

Classical molecular dynamics of the melt in a learned interatomic potential, with diffusion from mean squared displacements and viscosity from the Green–Kubo relation. A melt has no memory of a polymorph, so this holds for the composition. The box holds 204 atoms for 82 ps, so the melt cannot part into two liquids or lose a gas as a real one might, and diffusion in so small a box is somewhat too slow. The nuclei are classical, and the potential has no explicit electrons.

A box of 204 atoms was melted at 2000 K and drawn out into a cube. Copies were run at 1.05, 1.2 and 1.35 times 1050 K, a working value that was set from the runs on polymorph F1 and is not a melting point. Each settled for 12 ps and was measured for 20 ps at zero pressure, and then ran for 50 ps at its mean volume with a weak thermostat. The time step was 2 fs.

A run is left out if it swelled to over 2.5 times the volume of the crystal at rest, as when something boils off, or if its volume drifted steadily by over 6% from the first three tenths of the measured stretch to the last three. So is any run hotter than one that swelled.

| T (K) | Volume over the crystal's | Drift (%) | Kept |
| --- | --- | --- | --- |
| 1100 | 1.14 ± 0.02 | 2.9 | yes |
| 1260 | 1.16 ± 0.01 | -0.2 | yes |
| 1420 | 1.19 ± 0.01 | -1.1 | yes |

## Density and heat capacity

The enthalpy is measured from the crystal at rest, whose volume is 28.11 Å³ per atom. Errors are from five blocks, and are doubled, since a melt's blocks are correlated. The density is 1.66054 × 61.498/V, where 61.498 is the mean atomic mass.

| T set (K) | T found (K) | Enthalpy (meV/atom) | V (Å³/atom) | Density (g/cm³) |
| --- | --- | --- | --- | --- |
| 1100 | 1108 | 399.6 ± 14.6 | 32.19 ± 0.45 | 3.173 ± 0.044 |
| 1260 | 1252 | 451.5 ± 4.5 | 32.75 ± 0.16 | 3.118 ± 0.015 |
| 1420 | 1401 | 503.5 ± 9.4 | 33.53 ± 0.16 | 3.045 ± 0.015 |

A melt that is still settling, or boiling, shows a drift. These are successive tenths of each measured stretch, as the enthalpy and V.

| Tenth | 1100 K | 1260 K | 1420 K |
| --- | --- | --- | --- |
| 1 | 411.0, 31.78 | 442.7, 32.71 | 509.2, 33.58 |
| 2 | 389.0, 31.81 | 446.0, 32.78 | 517.8, 33.96 |
| 3 | 391.5, 31.66 | 453.7, 33.00 | 490.7, 33.89 |
| 4 | 374.8, 31.71 | 445.0, 32.89 | 495.7, 33.22 |
| 5 | 384.2, 31.73 | 447.7, 32.57 | 495.7, 33.14 |
| 6 | 382.4, 32.57 | 456.6, 32.52 | 506.5, 33.45 |
| 7 | 409.9, 32.59 | 464.5, 32.69 | 514.1, 33.71 |
| 8 | 419.0, 33.29 | 445.0, 32.52 | 517.0, 33.52 |
| 9 | 416.8, 32.13 | 455.6, 32.59 | 491.4, 33.41 |
| 10 | 417.3, 32.58 | 458.8, 33.20 | 496.9, 33.44 |

A straight line's slope is Σ (T − T̄) y / Σ (T − T̄)², with the temperatures found, and its error is from the points' errors or their scatter, whichever is larger. With y = ln V the expansion is 6.01/42929 = 140 ± 50 × 10⁻⁶/K, and with y the enthalpy the heat capacity is 15226/42929 = 0.3547 meV/K per atom, or 4.12 ± 0.69 k.

## Structure

g(r) is the density of one element's atoms at a distance r from another's, over their mean density. It was gathered in steps of 0.05 Å, and is printed in steps of 0.1 Å from the first that isn't empty.

At 1100 K:

| r (Å) | Be–Be | Be–Mg | Be–Cl | Be–As | Be–Ba | Mg–Mg | Mg–Cl | Mg–As | Mg–Ba | Cl–Cl | Cl–As | Cl–Ba | As–As | As–Ba | Ba–Ba |
| --- | --- | --- | --- | --- | --- | --- | --- | --- | --- | --- | --- | --- | --- | --- | --- |
| 1.75 | 0 | 0 | 0.03 | 0 | 0 | 0 | 0 | 0 | 0 | 0 | 0 | 0 | 0 | 0 | 0 |
| 1.85 | 0 | 0 | 0.08 | 0 | 0 | 0 | 0 | 0 | 0 | 0 | 0 | 0 | 0 | 0 | 0 |
| 1.95 | 2.03 | 0 | 0.33 | 1.75 | 0 | 0 | 0 | 0 | 0 | 0 | 0 | 0 | 0 | 0 | 0 |
| 2.05 | 5.28 | 0 | 0.23 | 14.09 | 0 | 0 | 0.05 | 0 | 0 | 0 | 0 | 0 | 0 | 0 | 0 |
| 2.15 | 10.10 | 0 | 0.16 | 28.73 | 0 | 0 | 0.48 | 0.01 | 0 | 0 | 0 | 0 | 0 | 0 | 0 |
| 2.25 | 15.15 | 0.04 | 0.13 | 33.75 | 0 | 0 | 1.53 | 0.46 | 0 | 0 | 0 | 0 | 0 | 0 | 0 |
| 2.35 | 18.24 | 0.40 | 0.10 | 24.54 | 0 | 0 | 2.61 | 3.62 | 0 | 0 | 0 | 0 | 0 | 0 | 0 |
| 2.45 | 15.27 | 1.49 | 0.05 | 11.15 | 0 | 0 | 2.56 | 10.65 | 0 | 0 | 0 | 0 | 0 | 0 | 0 |
| 2.55 | 10.04 | 2.80 | 0.05 | 5.56 | 0 | 0.02 | 1.89 | 15.96 | 0 | 0 | 0 | 0.01 | 0 | 0 | 0 |
| 2.65 | 8.21 | 4.13 | 0.12 | 2.87 | 0 | 0.21 | 1.31 | 17.47 | 0 | 0 | 0 | 0.23 | 0 | 0 | 0 |
| 2.75 | 4.67 | 5.52 | 0.04 | 1.44 | 0.01 | 0.77 | 0.77 | 12.14 | 0 | 0 | 0 | 1.12 | 0 | 0.02 | 0 |
| 2.85 | 6.12 | 5.79 | 0.07 | 0.89 | 0.03 | 1.69 | 0.56 | 8.19 | 0 | 0.03 | 0 | 2.73 | 0 | 0.15 | 0 |
| 2.95 | 4.80 | 5.01 | 0.08 | 0.83 | 0.15 | 2.66 | 0.33 | 4.47 | 0 | 0.14 | 0 | 4.40 | 0 | 0.58 | 0 |
| 3.05 | 3.78 | 5.50 | 0.10 | 0.42 | 0.28 | 3.66 | 0.30 | 2.60 | 0.01 | 0.28 | 0.02 | 4.98 | 0 | 1.22 | 0 |
| 3.15 | 2.62 | 4.47 | 0.13 | 0.39 | 0.52 | 4.35 | 0.27 | 1.53 | 0.03 | 0.67 | 0.05 | 4.65 | 0.04 | 1.89 | 0 |
| 3.25 | 3.84 | 3.56 | 0.10 | 0.39 | 0.81 | 4.39 | 0.20 | 1.19 | 0.05 | 1.04 | 0.09 | 3.79 | 0.11 | 2.41 | 0 |
| 3.35 | 2.93 | 3.47 | 0.17 | 0.41 | 0.90 | 4.13 | 0.21 | 0.83 | 0.16 | 1.43 | 0.21 | 2.86 | 0.28 | 2.40 | 0 |
| 3.45 | 3.08 | 3.26 | 0.21 | 0.55 | 1.16 | 4.03 | 0.19 | 0.58 | 0.25 | 1.80 | 0.35 | 2.09 | 0.74 | 2.16 | 0 |
| 3.55 | 2.09 | 2.99 | 0.24 | 0.66 | 1.23 | 3.89 | 0.25 | 0.47 | 0.47 | 2.04 | 0.57 | 1.55 | 1.76 | 1.61 | 0.01 |
| 3.65 | 2.06 | 2.73 | 0.25 | 0.80 | 1.35 | 3.46 | 0.26 | 0.52 | 0.66 | 2.10 | 0.79 | 1.19 | 2.64 | 1.17 | 0.01 |
| 3.75 | 3.35 | 2.98 | 0.33 | 0.93 | 1.35 | 3.28 | 0.30 | 0.44 | 0.87 | 2.06 | 1.03 | 0.93 | 4.45 | 1.00 | 0.02 |
| 3.85 | 2.90 | 2.79 | 0.26 | 1.04 | 1.24 | 2.78 | 0.30 | 0.59 | 1.07 | 2.06 | 1.17 | 0.79 | 5.46 | 0.70 | 0.05 |
| 3.95 | 2.42 | 2.54 | 0.38 | 1.19 | 1.14 | 2.71 | 0.34 | 0.51 | 1.20 | 1.87 | 1.39 | 0.62 | 6.43 | 0.58 | 0.13 |
| 4.05 | 1.83 | 2.59 | 0.43 | 1.58 | 0.99 | 2.69 | 0.35 | 0.71 | 1.30 | 1.79 | 1.39 | 0.54 | 7.16 | 0.49 | 0.22 |
| 4.15 | 1.21 | 2.62 | 0.46 | 2.17 | 0.88 | 2.61 | 0.44 | 0.78 | 1.34 | 1.60 | 1.42 | 0.52 | 6.14 | 0.39 | 0.41 |
| 4.25 | 1.09 | 2.27 | 0.52 | 2.31 | 0.80 | 2.27 | 0.42 | 0.88 | 1.26 | 1.42 | 1.38 | 0.46 | 5.64 | 0.40 | 0.64 |
| 4.35 | 1.80 | 2.75 | 0.54 | 2.64 | 0.87 | 2.19 | 0.49 | 1.07 | 1.29 | 1.34 | 1.30 | 0.45 | 5.28 | 0.30 | 0.93 |
| 4.45 | 0.92 | 2.80 | 0.68 | 2.55 | 0.73 | 2.25 | 0.55 | 1.24 | 1.24 | 1.19 | 1.14 | 0.45 | 4.73 | 0.33 | 1.27 |
| 4.55 | 0.88 | 2.39 | 0.71 | 2.86 | 0.77 | 2.04 | 0.60 | 1.43 | 1.17 | 1.05 | 1.01 | 0.46 | 3.92 | 0.27 | 1.65 |
| 4.65 | 1.09 | 2.36 | 0.74 | 3.19 | 0.70 | 1.84 | 0.62 | 1.60 | 1.09 | 0.98 | 0.86 | 0.47 | 3.34 | 0.27 | 1.86 |
| 4.75 | 0.70 | 2.03 | 0.75 | 2.48 | 0.78 | 1.92 | 0.66 | 1.88 | 1.07 | 0.95 | 0.77 | 0.48 | 2.77 | 0.34 | 2.15 |
| 4.85 | 1.16 | 1.79 | 0.75 | 2.70 | 0.85 | 2.00 | 0.71 | 1.96 | 0.96 | 0.87 | 0.68 | 0.52 | 2.04 | 0.34 | 2.32 |
| 4.95 | 1.28 | 1.77 | 0.75 | 2.71 | 0.81 | 1.95 | 0.80 | 2.05 | 0.97 | 0.85 | 0.58 | 0.58 | 1.67 | 0.32 | 2.37 |
| 5.05 | 1.08 | 1.25 | 0.83 | 2.41 | 0.94 | 1.64 | 0.79 | 2.20 | 0.95 | 0.81 | 0.50 | 0.63 | 1.51 | 0.37 | 2.40 |
| 5.15 | 1.18 | 1.39 | 0.92 | 1.98 | 1.01 | 1.50 | 0.84 | 2.34 | 0.97 | 0.84 | 0.53 | 0.64 | 1.14 | 0.38 | 2.25 |
| 5.25 | 1.42 | 1.16 | 0.86 | 2.00 | 1.11 | 1.36 | 0.89 | 2.18 | 0.98 | 0.84 | 0.50 | 0.72 | 0.90 | 0.48 | 2.07 |
| 5.35 | 1.60 | 1.15 | 0.88 | 1.75 | 0.95 | 1.31 | 0.94 | 2.09 | 0.90 | 0.89 | 0.52 | 0.76 | 0.68 | 0.53 | 1.96 |
| 5.45 | 1.45 | 1.06 | 0.94 | 1.67 | 0.94 | 1.15 | 0.99 | 2.21 | 0.89 | 0.93 | 0.52 | 0.82 | 0.66 | 0.55 | 1.77 |
| 5.55 | 1.10 | 1.15 | 0.98 | 1.76 | 0.90 | 0.92 | 0.98 | 2.03 | 0.93 | 0.94 | 0.50 | 0.90 | 0.42 | 0.62 | 1.67 |
| 5.65 | 1.52 | 1.06 | 1.05 | 1.62 | 0.75 | 0.87 | 1.02 | 1.94 | 0.90 | 1.02 | 0.56 | 0.93 | 0.57 | 0.77 | 1.54 |
| 5.75 | 1.93 | 1.18 | 1.09 | 1.51 | 0.60 | 0.89 | 1.05 | 1.90 | 0.94 | 1.08 | 0.62 | 0.99 | 0.61 | 0.76 | 1.45 |
| 5.85 | 1.68 | 1.38 | 1.04 | 1.60 | 0.59 | 0.96 | 1.11 | 1.85 | 0.86 | 1.12 | 0.65 | 1.07 | 0.48 | 0.88 | 1.31 |
| 5.95 | 1.99 | 1.20 | 1.10 | 1.69 | 0.53 | 0.90 | 1.05 | 1.80 | 0.79 | 1.11 | 0.67 | 1.17 | 0.60 | 0.96 | 1.17 |

At 1260 K:

| r (Å) | Be–Be | Be–Mg | Be–Cl | Be–As | Be–Ba | Mg–Mg | Mg–Cl | Mg–As | Mg–Ba | Cl–Cl | Cl–As | Cl–Ba | As–As | As–Ba | Ba–Ba |
| --- | --- | --- | --- | --- | --- | --- | --- | --- | --- | --- | --- | --- | --- | --- | --- |
| 1.75 | 0 | 0 | 0.02 | 0 | 0 | 0 | 0 | 0 | 0 | 0 | 0 | 0 | 0 | 0 | 0 |
| 1.85 | 0 | 0 | 0.11 | 0.06 | 0 | 0 | 0 | 0 | 0 | 0 | 0 | 0 | 0 | 0 | 0 |
| 1.95 | 1.36 | 0 | 0.12 | 3.57 | 0 | 0 | 0 | 0 | 0 | 0 | 0 | 0 | 0 | 0 | 0 |
| 2.05 | 6.31 | 0 | 0.24 | 15.98 | 0 | 0 | 0.10 | 0 | 0 | 0 | 0 | 0 | 0 | 0 | 0 |
| 2.15 | 11.83 | 0 | 0.17 | 28.23 | 0 | 0 | 0.59 | 0.03 | 0 | 0 | 0 | 0 | 0 | 0 | 0 |
| 2.25 | 14.93 | 0.41 | 0.13 | 29.41 | 0 | 0 | 1.65 | 0.66 | 0 | 0 | 0 | 0 | 0 | 0 | 0 |
| 2.35 | 13.43 | 0.65 | 0.10 | 21.69 | 0 | 0 | 2.43 | 4.15 | 0 | 0 | 0 | 0 | 0 | 0 | 0 |
| 2.45 | 16.96 | 2.07 | 0.13 | 12.78 | 0 | 0 | 2.45 | 11.43 | 0 | 0 | 0 | 0 | 0 | 0 | 0 |
| 2.55 | 12.44 | 3.84 | 0.01 | 7.44 | 0 | 0.05 | 1.85 | 15.69 | 0 | 0 | 0 | 0.03 | 0 | 0 | 0 |
| 2.65 | 12.84 | 6.08 | 0.05 | 3.99 | 0.02 | 0.52 | 1.18 | 15.15 | 0 | 0 | 0 | 0.35 | 0 | 0 | 0 |
| 2.75 | 10.09 | 6.42 | 0.02 | 2.47 | 0 | 0.69 | 0.88 | 11.72 | 0 | 0.02 | 0 | 1.30 | 0 | 0.01 | 0 |
| 2.85 | 6.83 | 6.76 | 0.05 | 1.67 | 0.04 | 1.74 | 0.56 | 7.94 | 0 | 0.07 | 0 | 2.99 | 0 | 0.16 | 0 |
| 2.95 | 4.89 | 5.69 | 0.04 | 0.99 | 0.10 | 2.20 | 0.45 | 4.67 | 0 | 0.18 | 0.01 | 4.23 | 0 | 0.53 | 0 |
| 3.05 | 6.70 | 5.19 | 0.05 | 0.57 | 0.24 | 3.29 | 0.34 | 2.96 | 0.01 | 0.41 | 0.02 | 4.78 | 0.02 | 1.07 | 0 |
| 3.15 | 3.87 | 4.77 | 0.06 | 1.03 | 0.35 | 3.98 | 0.25 | 1.95 | 0.04 | 0.70 | 0.06 | 4.27 | 0.06 | 1.96 | 0 |
| 3.25 | 4.03 | 3.88 | 0.07 | 0.63 | 0.74 | 3.88 | 0.23 | 1.24 | 0.09 | 1.09 | 0.14 | 3.59 | 0.13 | 2.18 | 0 |
| 3.35 | 4.02 | 3.27 | 0.10 | 0.63 | 0.90 | 4.30 | 0.24 | 0.91 | 0.15 | 1.44 | 0.23 | 2.82 | 0.33 | 2.10 | 0 |
| 3.45 | 2.79 | 2.96 | 0.12 | 0.82 | 1.10 | 3.70 | 0.23 | 0.73 | 0.31 | 1.69 | 0.40 | 2.18 | 0.90 | 1.98 | 0 |
| 3.55 | 2.85 | 2.70 | 0.13 | 1.04 | 1.03 | 3.47 | 0.25 | 0.67 | 0.48 | 1.92 | 0.62 | 1.62 | 1.96 | 1.64 | 0.01 |
| 3.65 | 2.79 | 2.56 | 0.17 | 1.05 | 1.10 | 3.37 | 0.28 | 0.65 | 0.67 | 2.01 | 0.88 | 1.22 | 2.78 | 1.34 | 0.02 |
| 3.75 | 3.20 | 2.69 | 0.23 | 0.99 | 1.08 | 3.15 | 0.29 | 0.67 | 0.84 | 1.99 | 0.96 | 0.97 | 4.05 | 1.09 | 0.04 |
| 3.85 | 3.58 | 2.55 | 0.30 | 1.11 | 0.99 | 2.76 | 0.33 | 0.68 | 0.94 | 1.92 | 1.17 | 0.77 | 5.31 | 0.88 | 0.09 |
| 3.95 | 3.67 | 2.58 | 0.28 | 1.33 | 0.82 | 2.56 | 0.36 | 0.71 | 1.16 | 1.80 | 1.27 | 0.67 | 6.12 | 0.65 | 0.16 |
| 4.05 | 4.30 | 2.43 | 0.33 | 1.73 | 0.88 | 2.35 | 0.40 | 0.91 | 1.40 | 1.67 | 1.36 | 0.60 | 5.97 | 0.50 | 0.26 |
| 4.15 | 4.09 | 2.53 | 0.48 | 2.25 | 0.73 | 2.32 | 0.43 | 0.90 | 1.31 | 1.61 | 1.34 | 0.58 | 6.05 | 0.44 | 0.42 |
| 4.25 | 2.95 | 2.65 | 0.49 | 2.54 | 0.58 | 2.30 | 0.44 | 0.95 | 1.38 | 1.48 | 1.21 | 0.51 | 5.75 | 0.40 | 0.62 |
| 4.35 | 2.80 | 2.65 | 0.57 | 2.77 | 0.81 | 1.92 | 0.50 | 1.23 | 1.35 | 1.35 | 1.23 | 0.48 | 5.37 | 0.37 | 0.92 |
| 4.45 | 2.89 | 2.76 | 0.65 | 3.04 | 0.68 | 1.92 | 0.52 | 1.33 | 1.30 | 1.18 | 1.11 | 0.49 | 4.70 | 0.35 | 1.30 |
| 4.55 | 2.44 | 2.31 | 0.63 | 3.26 | 0.60 | 1.91 | 0.56 | 1.36 | 1.28 | 1.11 | 1.00 | 0.49 | 4.48 | 0.37 | 1.51 |
| 4.65 | 2.83 | 2.29 | 0.69 | 3.51 | 0.77 | 1.97 | 0.63 | 1.63 | 1.19 | 1.03 | 0.89 | 0.49 | 3.74 | 0.29 | 1.75 |
| 4.75 | 1.71 | 2.06 | 0.70 | 3.29 | 0.72 | 1.94 | 0.69 | 1.72 | 1.19 | 0.99 | 0.78 | 0.53 | 3.28 | 0.34 | 2.04 |
| 4.85 | 2.27 | 1.75 | 0.71 | 3.02 | 0.80 | 1.86 | 0.74 | 1.95 | 1.08 | 0.91 | 0.72 | 0.53 | 2.51 | 0.34 | 2.13 |
| 4.95 | 1.41 | 1.60 | 0.87 | 2.60 | 0.72 | 1.88 | 0.76 | 1.97 | 1.06 | 0.89 | 0.61 | 0.57 | 2.16 | 0.31 | 2.16 |
| 5.05 | 2.30 | 1.36 | 0.85 | 2.30 | 0.96 | 1.85 | 0.80 | 1.93 | 0.97 | 0.88 | 0.59 | 0.60 | 1.77 | 0.40 | 2.17 |
| 5.15 | 1.45 | 1.44 | 0.81 | 2.52 | 1.01 | 1.66 | 0.82 | 2.02 | 0.99 | 0.85 | 0.55 | 0.66 | 1.21 | 0.42 | 2.16 |
| 5.25 | 1.59 | 1.12 | 0.93 | 2.23 | 1.01 | 1.53 | 0.88 | 2.01 | 0.96 | 0.85 | 0.54 | 0.71 | 1.01 | 0.50 | 2.10 |
| 5.35 | 1.67 | 1.07 | 0.89 | 2.06 | 1.12 | 1.34 | 0.92 | 2.08 | 0.97 | 0.90 | 0.53 | 0.73 | 0.75 | 0.52 | 1.92 |
| 5.45 | 1.65 | 1.27 | 0.92 | 2.04 | 1.01 | 1.15 | 0.95 | 2.00 | 0.99 | 0.93 | 0.52 | 0.80 | 0.71 | 0.53 | 1.85 |
| 5.55 | 0.99 | 1.24 | 0.98 | 1.81 | 0.79 | 1.13 | 0.99 | 1.86 | 0.95 | 0.97 | 0.54 | 0.86 | 0.53 | 0.63 | 1.72 |
| 5.65 | 1.17 | 1.28 | 1.01 | 1.52 | 0.84 | 1.03 | 1.00 | 1.96 | 0.91 | 1.02 | 0.56 | 0.90 | 0.50 | 0.68 | 1.67 |
| 5.75 | 1.00 | 1.33 | 1.00 | 1.64 | 0.70 | 1.08 | 1.01 | 1.95 | 0.87 | 1.08 | 0.59 | 0.99 | 0.40 | 0.79 | 1.54 |
| 5.85 | 0.66 | 1.32 | 1.13 | 1.48 | 0.72 | 1.14 | 0.99 | 1.80 | 0.85 | 1.09 | 0.63 | 1.05 | 0.50 | 0.94 | 1.40 |
| 5.95 | 0.56 | 1.39 | 1.04 | 1.55 | 0.63 | 1.04 | 1.07 | 1.77 | 0.77 | 1.10 | 0.67 | 1.14 | 0.45 | 0.92 | 1.19 |

At 1420 K:

| r (Å) | Be–Be | Be–Mg | Be–Cl | Be–As | Be–Ba | Mg–Mg | Mg–Cl | Mg–As | Mg–Ba | Cl–Cl | Cl–As | Cl–Ba | As–As | As–Ba | Ba–Ba |
| --- | --- | --- | --- | --- | --- | --- | --- | --- | --- | --- | --- | --- | --- | --- | --- |
| 1.75 | 0 | 0 | 0.11 | 0 | 0 | 0 | 0 | 0 | 0 | 0 | 0 | 0 | 0 | 0 | 0 |
| 1.85 | 0.39 | 0 | 0.13 | 0.52 | 0 | 0 | 0 | 0 | 0 | 0 | 0 | 0 | 0 | 0 | 0 |
| 1.95 | 1.43 | 0 | 0.22 | 6.12 | 0 | 0 | 0.01 | 0 | 0 | 0 | 0 | 0 | 0 | 0 | 0 |
| 2.05 | 4.20 | 0 | 0.51 | 19.12 | 0 | 0 | 0.11 | 0 | 0 | 0 | 0 | 0 | 0 | 0 | 0 |
| 2.15 | 9.08 | 0 | 0.34 | 27.58 | 0 | 0 | 0.72 | 0.15 | 0 | 0 | 0 | 0 | 0 | 0 | 0 |
| 2.25 | 8.62 | 0.11 | 0.20 | 26.73 | 0 | 0 | 1.78 | 0.98 | 0 | 0 | 0 | 0 | 0 | 0 | 0 |
| 2.35 | 8.17 | 1.15 | 0.08 | 18.60 | 0 | 0.02 | 2.51 | 4.40 | 0 | 0 | 0 | 0 | 0 | 0 | 0 |
| 2.45 | 8.65 | 2.32 | 0.08 | 12.02 | 0 | 0.02 | 2.43 | 11.05 | 0 | 0 | 0 | 0 | 0 | 0 | 0 |
| 2.55 | 5.85 | 3.97 | 0.10 | 6.17 | 0 | 0.15 | 1.80 | 14.89 | 0 | 0 | 0 | 0.09 | 0 | 0 | 0 |
| 2.65 | 6.43 | 5.06 | 0.09 | 3.19 | 0 | 0.35 | 1.27 | 14.32 | 0 | 0 | 0 | 0.48 | 0 | 0.01 | 0 |
| 2.75 | 3.44 | 6.42 | 0.09 | 1.53 | 0 | 0.97 | 0.90 | 12.06 | 0 | 0.03 | 0 | 1.48 | 0 | 0.03 | 0 |
| 2.85 | 1.85 | 6.45 | 0.06 | 0.98 | 0.03 | 1.87 | 0.65 | 7.84 | 0 | 0.10 | 0 | 2.97 | 0.02 | 0.25 | 0 |
| 2.95 | 1.25 | 6.35 | 0.13 | 0.81 | 0.07 | 2.33 | 0.45 | 4.46 | 0.01 | 0.21 | 0.02 | 4.12 | 0 | 0.89 | 0 |
| 3.05 | 2.04 | 5.22 | 0.10 | 0.34 | 0.40 | 3.13 | 0.40 | 3.21 | 0.02 | 0.48 | 0.03 | 4.58 | 0.03 | 1.46 | 0 |
| 3.15 | 2.46 | 4.18 | 0.17 | 0.32 | 0.46 | 3.47 | 0.33 | 2.09 | 0.04 | 0.77 | 0.09 | 4.05 | 0.05 | 1.84 | 0 |
| 3.25 | 1.68 | 4.14 | 0.13 | 0.39 | 0.78 | 3.72 | 0.26 | 1.43 | 0.12 | 1.04 | 0.18 | 3.35 | 0.17 | 2.20 | 0 |
| 3.35 | 1.69 | 3.97 | 0.18 | 0.55 | 1.07 | 3.72 | 0.24 | 1.11 | 0.20 | 1.45 | 0.29 | 2.78 | 0.51 | 2.16 | 0 |
| 3.45 | 1.94 | 3.27 | 0.23 | 0.61 | 0.99 | 3.62 | 0.25 | 0.88 | 0.37 | 1.70 | 0.43 | 2.06 | 0.90 | 1.90 | 0 |
| 3.55 | 1.51 | 3.29 | 0.24 | 0.61 | 1.41 | 3.44 | 0.25 | 0.75 | 0.48 | 1.83 | 0.61 | 1.58 | 1.68 | 1.75 | 0.01 |
| 3.65 | 1.84 | 2.50 | 0.27 | 0.68 | 1.36 | 3.22 | 0.29 | 0.61 | 0.78 | 1.96 | 0.83 | 1.30 | 2.58 | 1.26 | 0.02 |
| 3.75 | 1.84 | 2.16 | 0.36 | 0.92 | 1.14 | 2.91 | 0.28 | 0.68 | 0.88 | 1.94 | 0.97 | 1.04 | 3.71 | 1.05 | 0.05 |
| 3.85 | 2.29 | 2.41 | 0.38 | 0.89 | 1.27 | 2.80 | 0.35 | 0.64 | 1.02 | 1.84 | 1.15 | 0.88 | 5.04 | 0.85 | 0.14 |
| 3.95 | 2.09 | 2.66 | 0.40 | 1.24 | 1.24 | 2.75 | 0.35 | 0.77 | 1.17 | 1.75 | 1.27 | 0.73 | 5.74 | 0.65 | 0.17 |
| 4.05 | 2.16 | 2.56 | 0.44 | 1.19 | 1.05 | 2.69 | 0.38 | 0.77 | 1.22 | 1.67 | 1.26 | 0.64 | 5.86 | 0.58 | 0.28 |
| 4.15 | 1.65 | 2.63 | 0.50 | 1.70 | 0.90 | 2.17 | 0.42 | 0.90 | 1.35 | 1.56 | 1.22 | 0.57 | 5.81 | 0.46 | 0.47 |
| 4.25 | 1.35 | 2.60 | 0.54 | 1.97 | 0.87 | 2.23 | 0.44 | 1.04 | 1.24 | 1.43 | 1.23 | 0.56 | 5.42 | 0.40 | 0.77 |
| 4.35 | 0.79 | 2.35 | 0.65 | 2.34 | 0.84 | 2.24 | 0.49 | 1.13 | 1.27 | 1.32 | 1.15 | 0.52 | 5.28 | 0.38 | 0.96 |
| 4.45 | 0.97 | 2.40 | 0.68 | 2.56 | 0.82 | 1.98 | 0.48 | 1.41 | 1.25 | 1.20 | 1.09 | 0.52 | 4.39 | 0.36 | 1.29 |
| 4.55 | 1.12 | 2.27 | 0.73 | 2.22 | 0.89 | 1.96 | 0.55 | 1.42 | 1.20 | 1.14 | 0.99 | 0.50 | 4.11 | 0.37 | 1.47 |
| 4.65 | 0.63 | 2.18 | 0.76 | 2.44 | 0.72 | 2.01 | 0.63 | 1.41 | 1.12 | 1.08 | 0.96 | 0.54 | 3.66 | 0.39 | 1.65 |
| 4.75 | 0.96 | 1.95 | 0.84 | 2.43 | 0.80 | 1.98 | 0.62 | 1.76 | 1.16 | 1.03 | 0.82 | 0.54 | 3.01 | 0.36 | 1.90 |
| 4.85 | 0.35 | 1.83 | 0.91 | 2.37 | 0.76 | 1.91 | 0.70 | 1.93 | 1.03 | 0.95 | 0.74 | 0.58 | 2.48 | 0.38 | 2.07 |
| 4.95 | 0.94 | 1.34 | 0.87 | 2.38 | 0.95 | 1.96 | 0.72 | 1.80 | 1.02 | 0.89 | 0.66 | 0.59 | 2.19 | 0.34 | 2.19 |
| 5.05 | 1.23 | 1.13 | 0.84 | 2.38 | 1.01 | 1.88 | 0.79 | 1.98 | 0.99 | 0.88 | 0.62 | 0.64 | 1.84 | 0.37 | 2.00 |
| 5.15 | 1.28 | 1.03 | 0.93 | 2.39 | 1.04 | 1.84 | 0.75 | 2.05 | 1.00 | 0.89 | 0.57 | 0.66 | 1.39 | 0.47 | 2.16 |
| 5.25 | 1.38 | 1.08 | 0.93 | 2.10 | 1.07 | 1.52 | 0.88 | 1.99 | 0.95 | 0.90 | 0.59 | 0.71 | 1.28 | 0.44 | 1.91 |
| 5.35 | 1.23 | 1.13 | 0.90 | 1.88 | 1.01 | 1.45 | 0.91 | 2.11 | 0.92 | 0.90 | 0.57 | 0.75 | 1.01 | 0.52 | 1.90 |
| 5.45 | 1.01 | 1.30 | 0.91 | 1.95 | 0.81 | 1.28 | 0.93 | 2.08 | 0.96 | 0.95 | 0.57 | 0.80 | 0.73 | 0.62 | 1.78 |
| 5.55 | 1.28 | 1.13 | 0.98 | 1.87 | 0.78 | 1.19 | 0.98 | 2.10 | 0.92 | 0.95 | 0.57 | 0.87 | 0.67 | 0.62 | 1.70 |
| 5.65 | 1.02 | 1.22 | 1.04 | 1.76 | 0.76 | 1.33 | 1.00 | 1.92 | 0.96 | 1.02 | 0.59 | 0.90 | 0.68 | 0.73 | 1.53 |
| 5.75 | 1.52 | 1.18 | 1.03 | 1.91 | 0.63 | 1.10 | 0.98 | 1.94 | 0.92 | 1.06 | 0.61 | 0.97 | 0.64 | 0.79 | 1.53 |
| 5.85 | 1.63 | 1.38 | 1.00 | 1.70 | 0.72 | 1.20 | 1.03 | 1.95 | 0.81 | 1.07 | 0.66 | 1.05 | 0.69 | 0.83 | 1.39 |
| 5.95 | 1.42 | 1.12 | 1.09 | 1.65 | 0.61 | 1.09 | 1.01 | 1.80 | 0.87 | 1.07 | 0.69 | 1.11 | 0.56 | 0.95 | 1.34 |

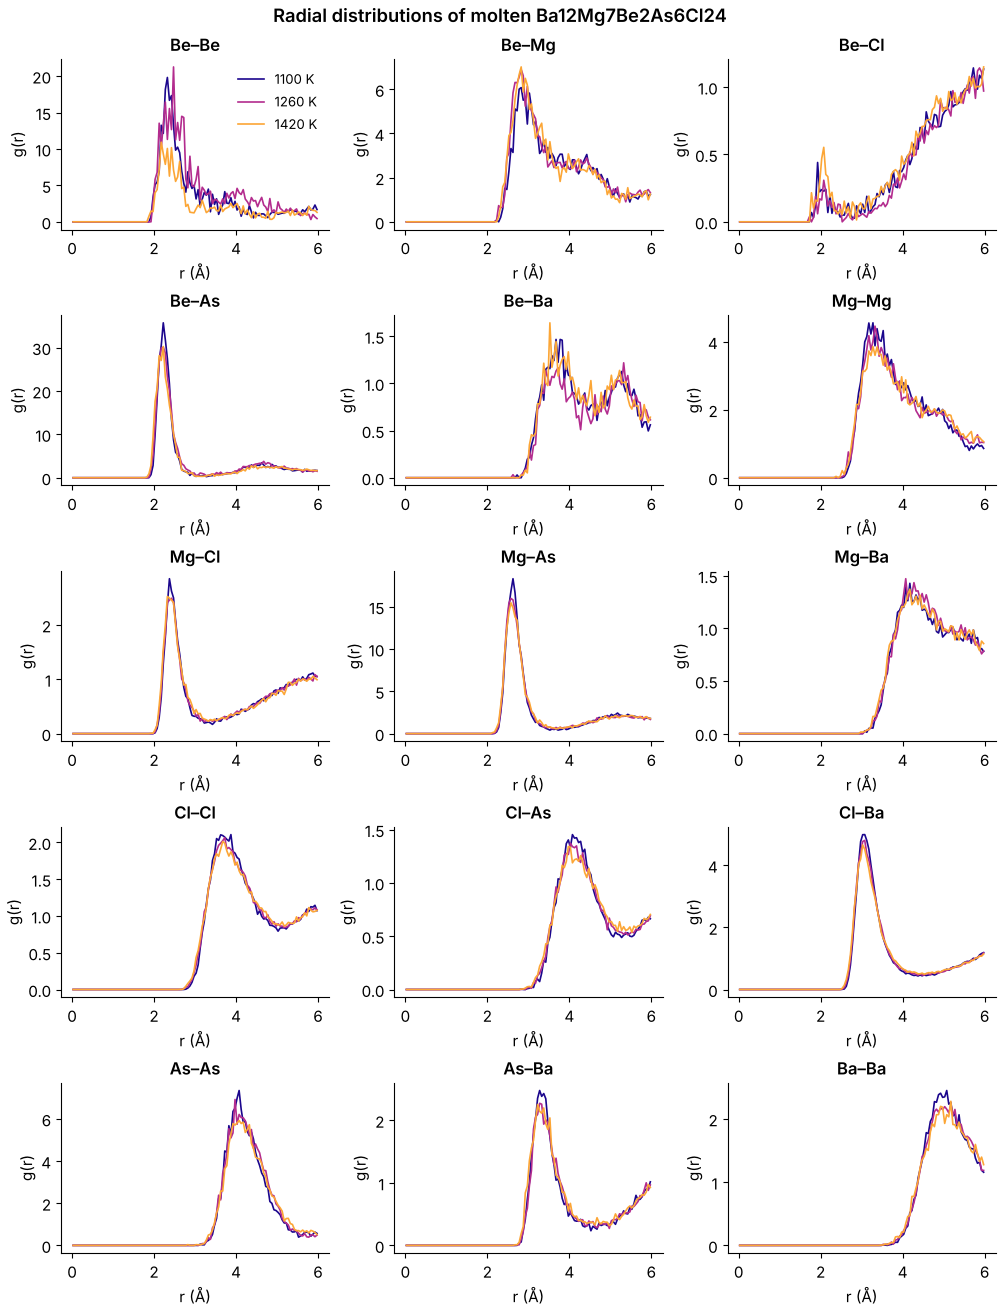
The radial distribution of each pair of elements in molten Ba12Mg7Be2As6Cl24, at 1100, 1260 and 1420 K.

The number of neighbours is the integral of 4πr²ρ g(r) out to the minimum after the first peak, on the finer steps. A peak under 0.8 doesn't count, and a pair is left out unless g(r), smoothed, then falls to under 1 and under 0.6 of the peak within the range gathered.

| T (K) | Pair | Peak (Å) | Height | Minimum (Å) | Of the second round the first | Of the first round the second |
| --- | --- | --- | --- | --- | --- | --- |
| 1100 | Be–As | 2.23 | 35.7 | 3.30 | 3.06 | 1.02 |
| 1260 | Be–As | 2.23 | 30.1 | 3.35 | 3.16 | 1.05 |
| 1420 | Be–As | 2.23 | 30.2 | 3.15 | 2.81 | 0.94 |
| 1100 | Be–Ba | 3.68 | 1.5 | 4.70 | 2.19 | 0.37 |
| 1260 | Be–Ba | 3.73 | 1.2 | 4.25 | 1.28 | 0.21 |
| 1420 | Be–Ba | 3.53 | 1.6 | 4.70 | 2.17 | 0.36 |
| 1100 | Mg–Mg | 3.28 | 4.6 | 5.65 | 6.19 | 6.19 |
| 1100 | Mg–Cl | 2.38 | 2.9 | 3.40 | 1.55 | 0.45 |
| 1260 | Mg–Cl | 2.43 | 2.5 | 3.35 | 1.52 | 0.44 |
| 1420 | Mg–Cl | 2.33 | 2.5 | 3.35 | 1.57 | 0.46 |
| 1100 | Mg–As | 2.62 | 18.3 | 3.75 | 2.73 | 3.18 |
| 1260 | Mg–As | 2.58 | 16.0 | 3.65 | 2.66 | 3.10 |
| 1420 | Mg–As | 2.58 | 15.5 | 3.70 | 2.62 | 3.05 |
| 1100 | Cl–Cl | 3.62 | 2.1 | 5.05 | 8.24 | 8.24 |
| 1260 | Cl–Cl | 3.73 | 2.1 | 5.20 | 8.72 | 8.72 |
| 1420 | Cl–Cl | 3.68 | 2.0 | 5.20 | 8.52 | 8.52 |
| 1100 | Cl–As | 4.08 | 1.5 | 5.30 | 1.50 | 6.00 |
| 1260 | Cl–As | 4.03 | 1.4 | 5.45 | 1.58 | 6.30 |
| 1420 | Cl–As | 3.98 | 1.3 | 5.45 | 1.56 | 6.23 |
| 1100 | Cl–Ba | 3.08 | 5.0 | 4.40 | 3.35 | 6.70 |
| 1260 | Cl–Ba | 3.08 | 4.8 | 4.50 | 3.39 | 6.78 |
| 1420 | Cl–Ba | 3.03 | 4.7 | 4.50 | 3.31 | 6.62 |
| 1100 | As–As | 4.08 | 7.3 | 5.60 | 5.90 | 5.90 |
| 1260 | As–As | 3.98 | 6.9 | 5.80 | 6.15 | 6.15 |
| 1100 | As–Ba | 3.28 | 2.5 | 4.60 | 2.06 | 1.03 |
| 1260 | As–Ba | 3.28 | 2.3 | 4.70 | 2.11 | 1.05 |
| 1420 | As–Ba | 3.23 | 2.3 | 5.00 | 2.37 | 1.18 |

## Diffusion

The mean squared displacement of Be, in Å²:

| Time (ps) | 1100 K | 1260 K | 1420 K |
| --- | --- | --- | --- |
| 0.1 | 0.28 | 0.35 | 0.37 |
| 0.2 | 0.43 | 0.55 | 0.59 |
| 0.3 | 0.51 | 0.68 | 0.75 |
| 0.4 | 0.57 | 0.79 | 0.89 |
| 0.7 | 0.70 | 1.02 | 1.23 |
| 1.2 | 0.84 | 1.30 | 1.69 |
| 1.9 | 1.09 | 1.69 | 2.26 |
| 3.1 | 1.47 | 2.15 | 3.29 |
| 5.0 | 1.91 | 2.75 | 4.98 |
| 7.5 | 2.43 | 3.62 | 7.34 |
| 10.0 | 2.86 | 4.65 | 10.61 |
| 12.5 | 3.53 | 5.12 | 13.23 |
| 15.0 | 3.99 | 5.71 | 15.74 |
| 17.5 | 4.60 | 6.24 | 18.33 |
| 20.0 | 5.33 | 7.33 | 21.38 |

The mean squared displacement of Mg, in Å²:

| Time (ps) | 1100 K | 1260 K | 1420 K |
| --- | --- | --- | --- |
| 0.1 | 0.34 | 0.42 | 0.49 |
| 0.2 | 0.53 | 0.67 | 0.81 |
| 0.3 | 0.63 | 0.84 | 1.05 |
| 0.4 | 0.72 | 0.99 | 1.28 |
| 0.7 | 0.91 | 1.37 | 1.85 |
| 1.2 | 1.15 | 1.83 | 2.64 |
| 1.9 | 1.45 | 2.41 | 3.67 |
| 3.1 | 1.91 | 3.29 | 5.35 |
| 5.0 | 2.52 | 4.66 | 7.88 |
| 7.5 | 3.56 | 6.27 | 11.19 |
| 10.0 | 4.50 | 7.69 | 14.43 |
| 12.5 | 5.45 | 9.15 | 17.22 |
| 15.0 | 6.46 | 10.68 | 20.80 |
| 17.5 | 7.31 | 12.34 | 23.47 |
| 20.0 | 8.77 | 13.58 | 26.87 |

The mean squared displacement of Cl, in Å²:

| Time (ps) | 1100 K | 1260 K | 1420 K |
| --- | --- | --- | --- |
| 0.1 | 0.44 | 0.52 | 0.59 |
| 0.2 | 0.77 | 0.95 | 1.11 |
| 0.3 | 1.00 | 1.27 | 1.52 |
| 0.4 | 1.18 | 1.54 | 1.87 |
| 0.7 | 1.56 | 2.19 | 2.79 |
| 1.2 | 2.10 | 3.11 | 4.14 |
| 1.9 | 2.81 | 4.37 | 5.92 |
| 3.1 | 3.96 | 6.44 | 8.86 |
| 5.0 | 5.71 | 9.66 | 13.64 |
| 7.5 | 8.06 | 14.20 | 19.73 |
| 10.0 | 10.42 | 18.38 | 26.23 |
| 12.5 | 12.53 | 22.54 | 32.40 |
| 15.0 | 14.90 | 26.83 | 38.51 |
| 17.5 | 17.05 | 30.84 | 44.62 |
| 20.0 | 19.60 | 34.68 | 52.00 |

The mean squared displacement of As, in Å²:

| Time (ps) | 1100 K | 1260 K | 1420 K |
| --- | --- | --- | --- |
| 0.1 | 0.21 | 0.24 | 0.28 |
| 0.2 | 0.35 | 0.43 | 0.52 |
| 0.3 | 0.40 | 0.52 | 0.65 |
| 0.4 | 0.46 | 0.59 | 0.77 |
| 0.7 | 0.55 | 0.77 | 1.07 |
| 1.2 | 0.65 | 0.98 | 1.48 |
| 1.9 | 0.79 | 1.27 | 2.01 |
| 3.1 | 1.02 | 1.65 | 2.89 |
| 5.0 | 1.27 | 2.17 | 4.32 |
| 7.5 | 1.66 | 2.77 | 6.15 |
| 10.0 | 1.95 | 3.62 | 8.13 |
| 12.5 | 2.35 | 4.08 | 9.71 |
| 15.0 | 2.76 | 4.66 | 11.90 |
| 17.5 | 3.11 | 5.00 | 13.31 |
| 20.0 | 3.66 | 6.06 | 15.66 |

The mean squared displacement of Ba, in Å²:

| Time (ps) | 1100 K | 1260 K | 1420 K |
| --- | --- | --- | --- |
| 0.1 | 0.16 | 0.18 | 0.21 |
| 0.2 | 0.43 | 0.50 | 0.58 |
| 0.3 | 0.65 | 0.77 | 0.91 |
| 0.4 | 0.78 | 0.96 | 1.17 |
| 0.7 | 1.01 | 1.34 | 1.71 |
| 1.2 | 1.26 | 1.79 | 2.40 |
| 1.9 | 1.58 | 2.36 | 3.28 |
| 3.1 | 2.07 | 3.18 | 4.78 |
| 5.0 | 2.70 | 4.48 | 7.26 |
| 7.5 | 3.55 | 6.32 | 10.57 |
| 10.0 | 4.58 | 7.87 | 13.96 |
| 12.5 | 5.56 | 9.69 | 17.17 |
| 15.0 | 6.61 | 11.45 | 20.31 |
| 17.5 | 7.70 | 13.37 | 23.65 |
| 20.0 | 8.71 | 14.74 | 27.04 |

D is a sixth of the slope between a tenth and four tenths of the run, with an error from resampling the atoms. The table has it in 10⁻⁵ cm²/s, which is a tenth of an Å²/ps.

| Element | 1100 K | 1260 K | 1420 K |
| --- | --- | --- | --- |
| Be | 0.37 ± 0.15 | 0.48 ± 0.09 | 1.82 ± 0.42 |
| Mg | 0.67 ± 0.14 | 1.00 ± 0.11 | 2.09 ± 0.24 |
| Cl | 1.53 ± 0.13 | 2.78 ± 0.20 | 4.22 ± 0.26 |
| As | under 0.26 ± 0.04 | 0.41 ± 0.07 | 1.24 ± 0.20 |
| Ba | 0.67 ± 0.06 | 1.15 ± 0.09 | 2.19 ± 0.21 |

At 1100 K some element had moved under 2 Å by the end of that stretch. The melt is then too thick, or too near a glass, for a viscosity from a run this short, and the small values of D are upper limits.

## Viscosity

The viscosity is V/kT times the integral of a shear stress's correlation with itself. Five independent shear stresses were followed, each in two halves of the run, and the error is the standard error of those ten. The table has the integral in mPa s against its upper limit.

| Limit (ps) | 1100 K | 1260 K | 1420 K |
| --- | --- | --- | --- |
| 0.2 | 1.89 ± 0.19 | 1.55 ± 0.10 | 1.56 ± 0.10 |
| 0.4 | 2.98 ± 0.40 | 2.17 ± 0.16 | 2.28 ± 0.17 |
| 0.6 | 3.96 ± 0.59 | 2.61 ± 0.22 | 2.78 ± 0.22 |
| 0.8 | 4.84 ± 0.78 | 2.92 ± 0.28 | 3.22 ± 0.27 |
| 1.0 | 5.59 ± 0.95 | 3.17 ± 0.33 | 3.64 ± 0.34 |
| 1.2 | 6.31 ± 1.12 | 3.41 ± 0.38 | 4.07 ± 0.43 |
| 1.4 | 6.93 ± 1.29 | 3.60 ± 0.41 | 4.37 ± 0.49 |
| 1.6 | 7.59 ± 1.45 | 3.82 ± 0.49 | 4.62 ± 0.54 |
| 1.8 | 8.22 ± 1.60 | 4.12 ± 0.58 | 4.87 ± 0.58 |
| 2.0 | 8.85 ± 1.74 | 4.31 ± 0.65 | 5.04 ± 0.65 |
| 2.2 | 9.40 ± 1.89 | 4.55 ± 0.73 | 5.30 ± 0.73 |
| 2.4 | 9.90 ± 2.04 | 4.78 ± 0.79 | 5.49 ± 0.78 |
| 2.6 | 10.39 ± 2.21 | 4.99 ± 0.85 | 5.60 ± 0.81 |
| 2.8 | 10.91 ± 2.36 | 5.27 ± 0.95 | 5.73 ± 0.84 |
| 3.0 | 11.41 ± 2.51 | 5.46 ± 1.03 | 5.84 ± 0.89 |
| 3.2 | 11.84 ± 2.65 | 5.63 ± 1.08 | 5.96 ± 0.97 |
| 3.4 | 12.23 ± 2.79 | 5.75 ± 1.16 | 6.09 ± 1.04 |
| 3.6 | 12.70 ± 2.93 | 5.82 ± 1.21 | 6.13 ± 1.09 |
| 3.8 | 13.08 ± 3.09 | 5.87 ± 1.28 | 6.22 ± 1.14 |
| 4.0 | 13.52 ± 3.23 | 5.89 ± 1.35 | 6.27 ± 1.24 |

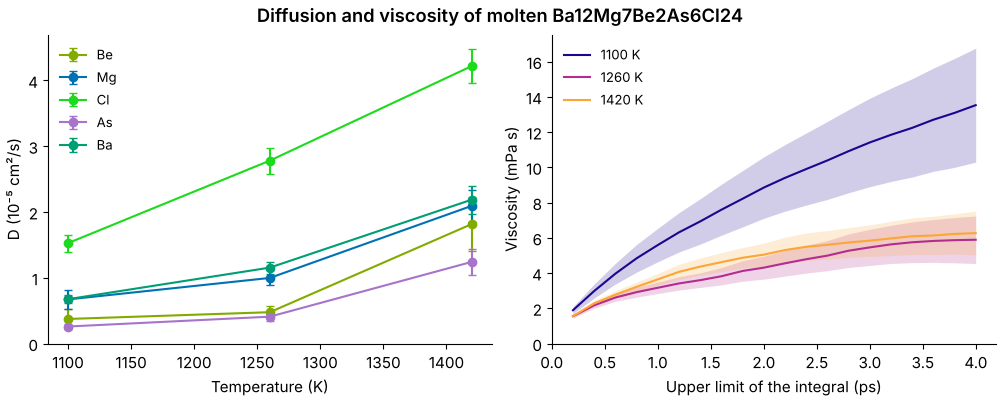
Each element's diffusion coefficient in molten Ba12Mg7Be2As6Cl24 against temperature (left), and the Green–Kubo integral of its shear stress with its standard error (right). Its noise grows with the limit, so a viscosity is read from the first stretch that rises by under 15%, if there is one, and leaves out any later drift.

Noise grows with the limit, so the value taken is the mean over the first stretch, from 0.6, 1, 1.4 or 2 ps to twice that, in which the integral rises by under 15%. Half that stretch's change is added to its error in quadrature. Failing such a stretch the last is used, and gives only a lower limit if the rise is larger than the error. At 1100 K it is not resolved. At 1260 K it is over 5.30 ± 1.28 mPa s, from 2 to 4 ps. At 1420 K it is 5.79 ± 1.11 mPa s, from 2 to 4 ps.
